# The search for the structures of TiBe2Se3O10

The nominal charges in TiBe2Se3O10 are Ti +4, Be +2, Se +4 and O -2. A search relaxed 35535 starts, in cells of up to 64 atoms, and found 3330 distinct states, numbered from the lowest. These energies come from a learned interatomic potential, not from DFT, and are for static structures at zero pressure. They are in meV per atom above the lowest state. A structure is given by its space group, its conventional cell in Å and degrees, and one atom of each site, with its Wyckoff position and fractional coordinates. Wave vectors and meshes refer to the primitive cell that was calculated, which isn't always the one printed. An atom's neighbours are those within 1.2 times the distance of its nearest, with each distance scaled by the two atoms' covalent radii, and any within the sum of those radii.

## The course of the search

Of the states, 1 lies within 5 meV/atom of the lowest, 4 within 10, 102 within 25, 788 within 50 and 2471 within 100. After the first search, 3 more lineages each began from starts of their own, and then all were merged. Before the merger the first search ended at +9.9 meV/atom, and the others at +8.0, +6.4 and +8.0. No start reached the lowest state directly: it came from changing or reordering another, so a lower state may well exist. Within 50 meV/atom of it, starts reached 788 states, 492 of them only once and 40 twice. By the Chao1 estimate about 2946 more in that range were missed.

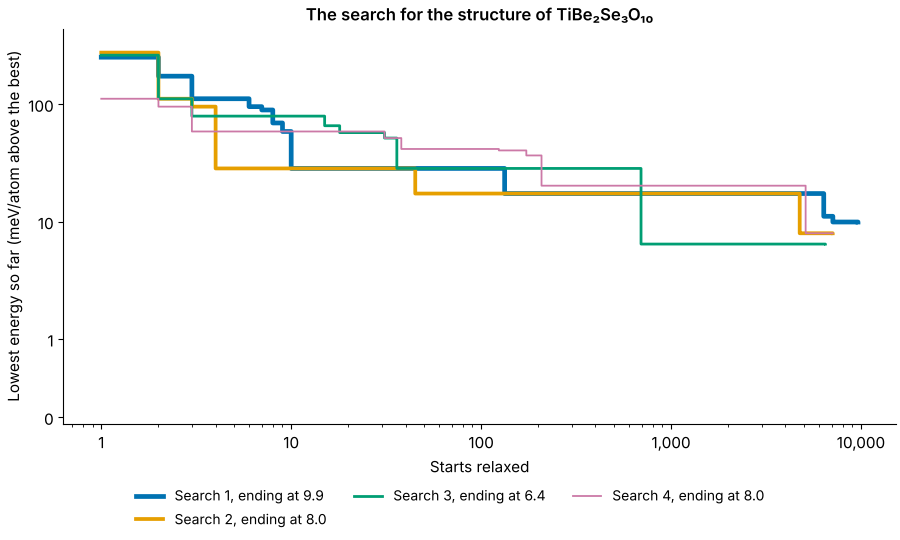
The lowest energy against the number of starts in 4 independent searches, which ended at 9.9, 8.0, 6.4 and 8.0 meV/atom above the lowest state. They were then merged, and 4,950 more starts, not shown, lowered it by 6.4 meV/atom. The energy axis is linear up to 1 meV/atom and logarithmic above.

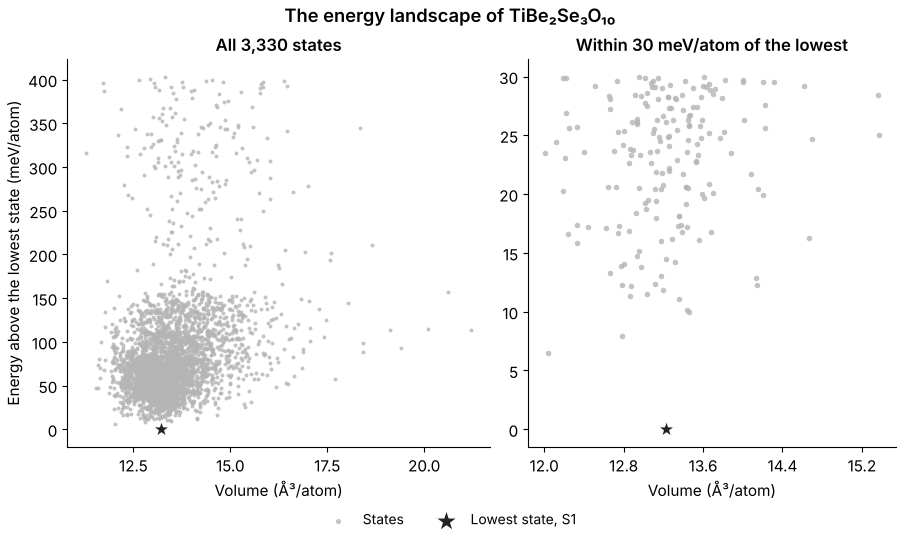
The energy and volume of the 3,330 states that the search relaxed fully, of which 180 lie within 30 meV/atom of the lowest. The lowest, S1, has space group P1 and 13.22 Å³/atom. Only the lower starts were followed to the end, so high states are under-counted.

## The low-lying structures

S1, with 16 atoms in the cell that was calculated:
P1; a 4.497, b 7.011, c 7.739, α 65.7, β 78.1, γ 72.9
Ti 0.650 0.275 0.897
Be 0.826 0.709 0.619
Be 0.784 0.145 0.583
Se 0.441 0.590 0.453
Se 0.139 0.132 0.223
Se 0.335 0.900 0.836
O 0.478 0.990 0.960
O 0.023 0.109 0.739
O 0.516 0.336 0.635
O 0.754 0.678 0.438
O 0.620 0.941 0.640
O 0.870 0.102 0.115
O 0.902 0.251 0.366
O 0.749 0.515 0.812
O 0.183 0.724 0.581
O 0.265 0.346 0.049
Ti has 6 O at 1.70–2.20 Å; Be has 4 O at 1.58–1.68 Å; Se has 3 O at 1.65–1.76 Å.
Volume 13.22 Å³/atom. Energy 0.0 meV/atom.
By those neighbours, no two Ti share an anion; the Be polyhedra share corners with one another and form isolated groups; no two Se share an anion. All the bonds between cations and anions together form a three-dimensional network.

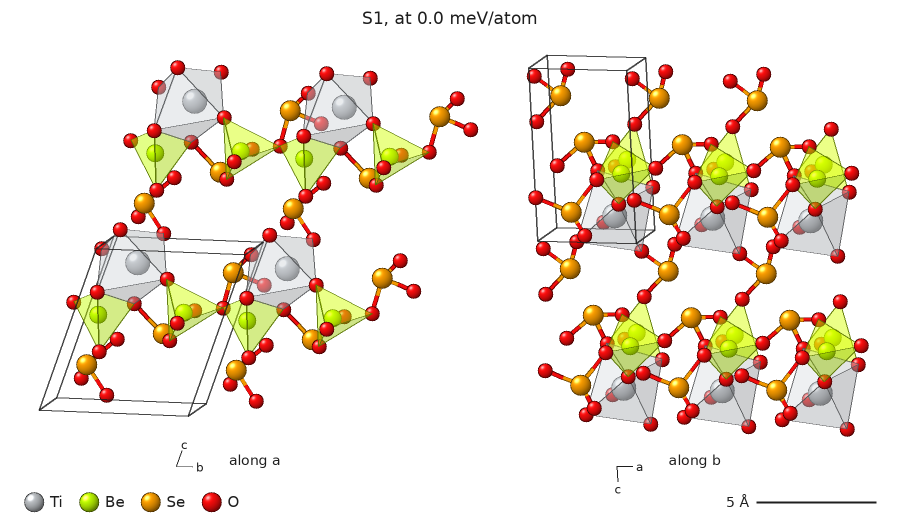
S1, at 0.0 meV/atom, seen along a (left) and along b (right), with its conventional cell outlined. Polyhedra are drawn round Ti and Be.

S2, with 16 atoms in the cell that was calculated:
P1; a 4.887, b 6.510, c 7.029, α 62.7, β 76.7, γ 79.6
Ti 0.346 0.971 0.111
Be 0.690 0.235 0.268
Be 0.760 0.973 0.711
Se 0.193 0.524 0.018
Se 0.765 0.732 0.460
Se 0.212 0.255 0.603
O 0.402 0.266 0.160
O 0.716 0.738 0.702
O 0.572 0.191 0.533
O 0.433 0.788 0.406
O 0.089 0.015 0.642
O 0.891 0.998 0.284
O 0.177 0.219 0.861
O 0.654 0.960 0.948
O 0.873 0.447 0.157
O 0.227 0.689 0.137
Ti has 5 O at 1.68–2.17 Å, not counting any longer bonds; Be has 4 O at 1.57–1.72 Å; Se has 3 O at 1.66–1.78 Å.
Volume 12.04 Å³/atom. Energy +6.4 meV/atom.
By those neighbours, no two Ti share an anion; the Be polyhedra share corners with one another and form isolated groups; no two Se share an anion. All the bonds between cations and anions together form a three-dimensional network.

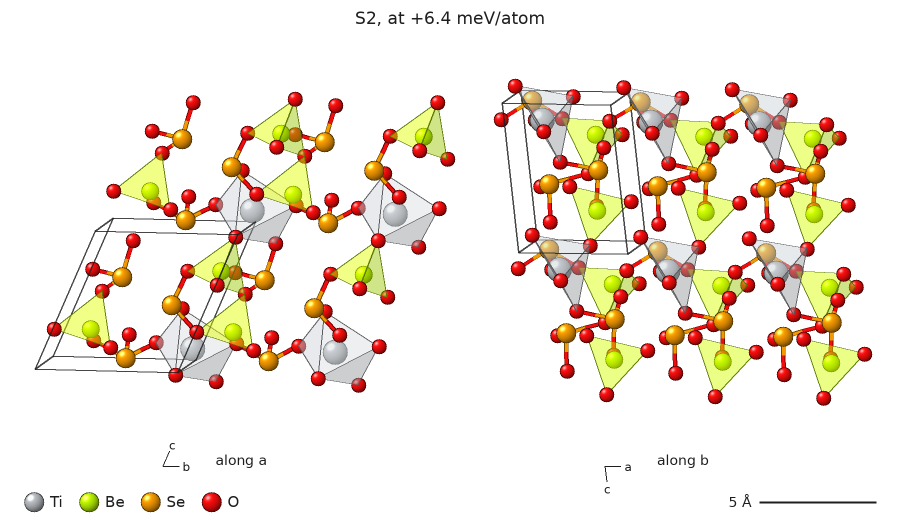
S2, at +6.4 meV/atom, seen along a (left) and along b (right), with its conventional cell outlined. Polyhedra are drawn round Ti and Be.

S3, with 16 atoms in the cell that was calculated:
P1; a 4.603, b 6.666, c 7.431, α 65.6, β 86.3, γ 80.3
Ti 0.553 0.394 0.495
Be 0.958 0.603 0.719
Be 0.889 0.530 0.114
Se 0.470 0.350 0.976
Se 0.120 0.024 0.740
Se 0.956 0.812 0.310
O 0.304 0.683 0.343
O 0.833 0.771 0.123
O 0.237 0.478 0.086
O 0.736 0.528 0.913
O 0.809 0.615 0.520
O 0.292 0.183 0.534
O 0.754 0.357 0.307
O 0.014 0.853 0.655
O 0.288 0.435 0.757
O 0.793 0.192 0.730
Ti has 5 O at 1.70–2.11 Å, not counting any longer bonds; Be has 4 O at 1.59–1.69 Å; Se has 3 O at 1.64–1.76 Å.
Volume 12.79 Å³/atom. Energy +8.0 meV/atom.
By those neighbours, no two Ti share an anion; the Be polyhedra share corners with one another and form isolated groups; no two Se share an anion. All the bonds between cations and anions together form a three-dimensional network.

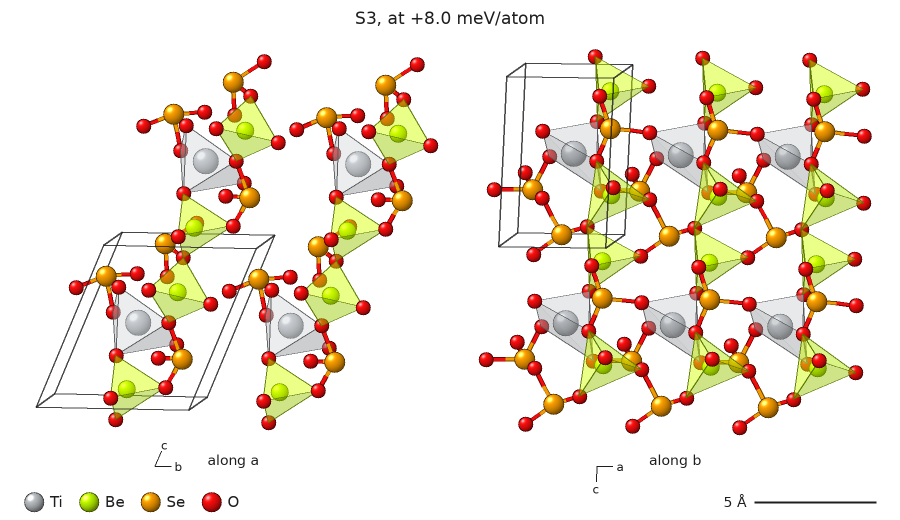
S3, at +8.0 meV/atom, seen along a (left) and along b (right), with its conventional cell outlined. Polyhedra are drawn round Ti and Be.

S4, with 16 atoms in the cell that was calculated:
P1; a 5.010, b 6.500, c 7.701, α 106.5, β 108.5, γ 102.1
Ti 0.674 0.177 0.772
Be 0.306 0.068 0.017
Be 0.137 0.673 0.416
Se 0.304 0.623 0.079
Se 0.785 0.740 0.648
Se 0.133 0.189 0.355
O 0.483 0.833 0.585
O 0.437 0.242 0.566
O 0.009 0.434 0.863
O 0.921 0.797 0.490
O 0.533 0.203 0.945
O 0.110 0.706 0.214
O 0.962 0.996 0.847
O 0.059 0.429 0.428
O 0.316 0.242 0.215
O 0.384 0.839 0.007
Ti has 5 O at 1.68–2.09 Å, not counting any longer bonds; Be has 4 O at 1.59–1.68 Å; Se has 3 O at 1.66–1.73 Å.
Volume 13.46 Å³/atom. Energy +9.9 meV/atom.
By those neighbours, no two Ti share an anion; no two Be share an anion; no two Se share an anion. All the bonds between cations and anions together form a three-dimensional network.

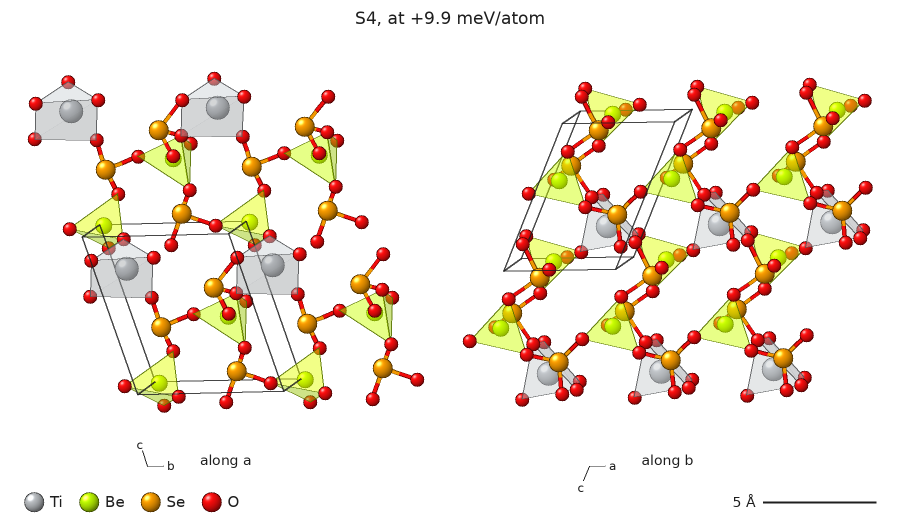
S4, at +9.9 meV/atom, seen along a (left) and along b (right), with its conventional cell outlined. Polyhedra are drawn round Ti and Be.

S5, with 32 atoms in the cell that was calculated:
P1; a 6.854, b 7.272, c 9.653, α 105.9, β 102.6, γ 103.2
Ti 0.137 0.722 0.352
Ti 0.635 0.635 0.849
Be 0.050 0.959 0.139
Be 0.644 0.408 0.078
Be 0.990 0.990 0.650
Be 0.787 0.418 0.545
Se 0.635 0.026 0.137
Se 0.702 0.680 0.367
Se 0.195 0.341 0.106
Se 0.583 0.076 0.640
Se 0.189 0.325 0.553
Se 0.071 0.737 0.836
O 0.819 0.578 0.236
O 0.437 0.460 0.110
O 0.538 0.819 0.974
O 0.641 0.497 0.434
O 0.166 0.832 0.222
O 0.691 0.200 0.057
O 0.958 0.830 0.481
O 0.018 0.454 0.522
O 0.236 0.142 0.145
O 0.872 0.010 0.214
O 0.827 0.580 0.715
O 0.394 0.524 0.680
O 0.381 0.874 0.516
O 0.660 0.462 0.930
O 0.139 0.920 0.770
O 0.661 0.190 0.522
O 0.934 0.830 0.957
O 0.197 0.481 0.282
O 0.111 0.218 0.674
O 0.760 0.955 0.673
Ti has 5 O at 1.68–2.08 Å, not counting any longer bonds; Be has 4 O at 1.59–1.67 Å; Se has 3 O at 1.64–1.76 Å.
Volume 13.44 Å³/atom. Energy +10.1 meV/atom.
By those neighbours, no two Ti share an anion; no two Be share an anion; no two Se share an anion. All the bonds between cations and anions together form a three-dimensional network.

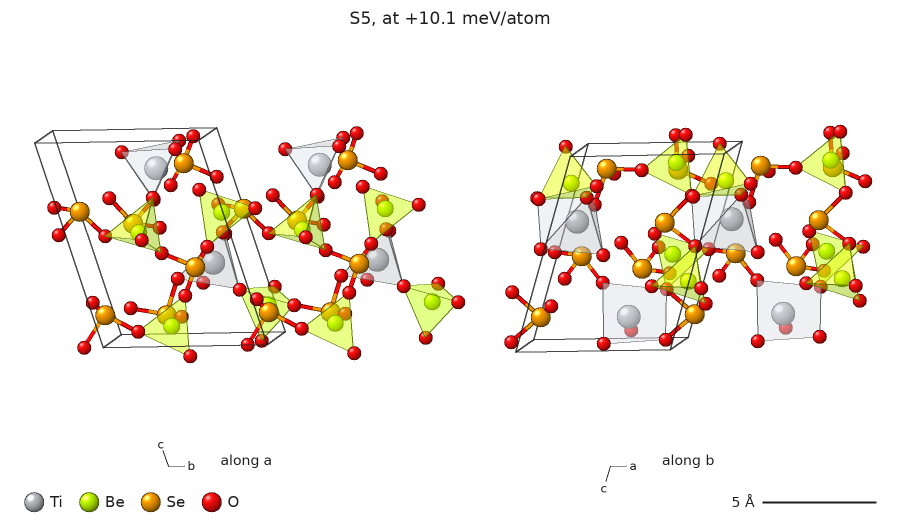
S5, at +10.1 meV/atom, seen along a (left) and along b (right), with its conventional cell outlined. Polyhedra are drawn round Ti and Be.

S6, with 16 atoms in the cell that was calculated:
P1; a 4.876, b 6.941, c 7.373, α 65.3, β 71.1, γ 78.0
Ti 0.618 0.814 0.933
Be 0.789 0.320 0.304
Be 0.206 0.687 0.688
Se 0.413 0.397 0.044
Se 0.736 0.851 0.352
Se 0.296 0.262 0.648
O 0.364 0.062 0.870
O 0.132 0.444 0.753
O 0.363 0.657 0.869
O 0.622 0.502 0.127
O 0.632 0.344 0.523
O 0.384 0.807 0.456
O 0.903 0.833 0.725
O 0.708 0.115 0.291
O 0.118 0.376 0.239
O 0.778 0.861 0.111
Ti has 5 O at 1.68–2.08 Å, not counting any longer bonds; Be has 4 O at 1.59–1.69 Å; Se has 3 O at 1.65–1.75 Å.
Volume 13.36 Å³/atom. Energy +11.1 meV/atom.
By those neighbours, no two Ti share an anion; no two Be share an anion; no two Se share an anion. All the bonds between cations and anions together form a three-dimensional network.

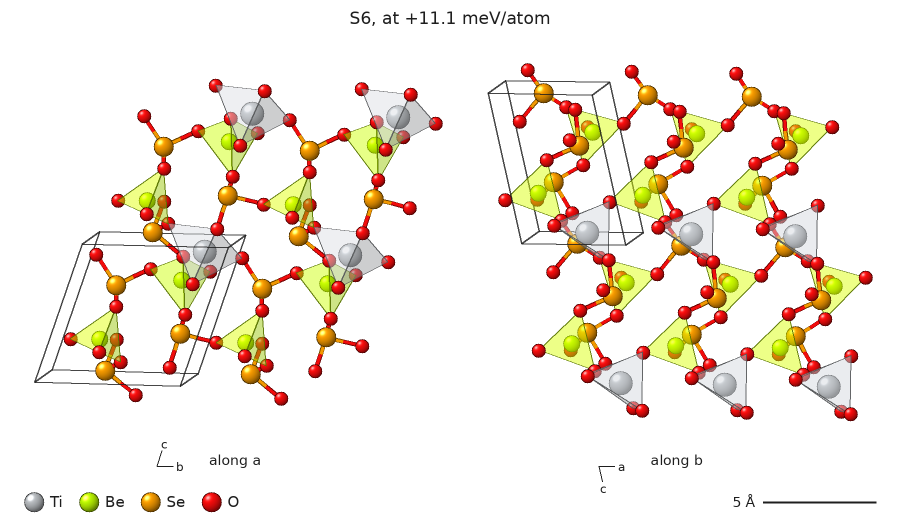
S6, at +11.1 meV/atom, seen along a (left) and along b (right), with its conventional cell outlined. Polyhedra are drawn round Ti and Be.

S7, with 32 atoms in the cell that was calculated:
P1; a 6.710, b 8.555, c 8.566, α 103.5, β 107.6, γ 109.1
Ti 0.032 0.963 0.463
Ti 0.548 0.449 0.958
Be 0.527 0.861 0.144
Be 0.034 0.600 0.302
Be 0.032 0.361 0.650
Be 0.445 0.086 0.980
Se 0.914 0.239 0.259
Se 0.539 0.298 0.568
Se 0.549 0.640 0.359
Se 0.400 0.729 0.766
Se 0.014 0.802 0.062
Se 0.024 0.143 0.856
O 0.941 0.982 0.664
O 0.291 0.608 0.358
O 0.342 0.902 0.824
O 0.630 0.076 0.159
O 0.664 0.838 0.324
O 0.359 0.113 0.577
O 0.041 0.765 0.437
O 0.786 0.285 0.661
O 0.004 0.219 0.460
O 0.014 0.957 0.226
O 0.470 0.493 0.159
O 0.220 0.109 0.002
O 0.867 0.419 0.310
O 0.134 0.566 0.689
O 0.194 0.320 0.815
O 0.891 0.609 0.102
O 0.583 0.261 0.950
O 0.280 0.824 0.146
O 0.529 0.722 0.974
O 0.558 0.465 0.737
Ti has 5 or 6 O at 1.69–2.26 Å (uncounted ones from 2.36); Be has 4 O at 1.57–1.72 Å; Se has 3 O at 1.64–1.75 Å.
Volume 12.86 Å³/atom. Energy +11.3 meV/atom.
By those neighbours, no two Ti share an anion; the Be polyhedra share corners with one another and form isolated groups; no two Se share an anion. All the bonds between cations and anions together form a three-dimensional network.

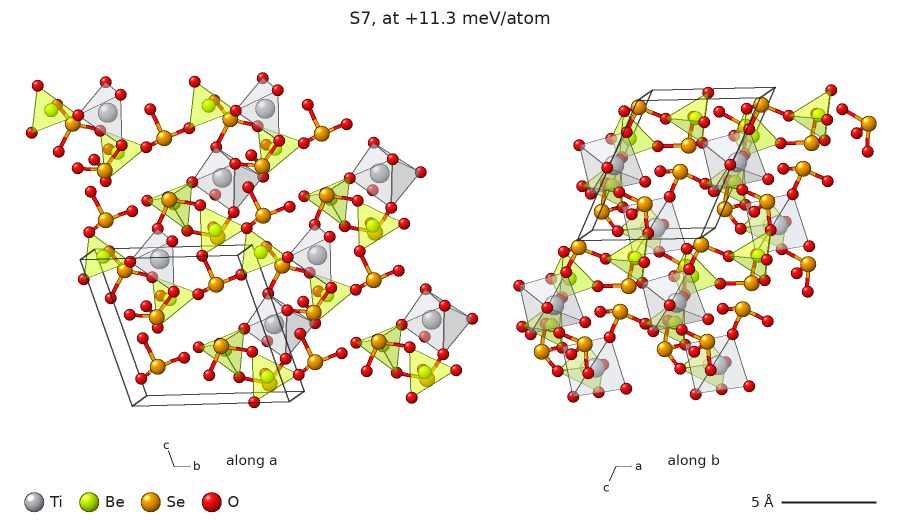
S7, at +11.3 meV/atom, seen along a (left) and along b (right), with its conventional cell outlined. Polyhedra are drawn round Ti and Be.

S8, with 48 atoms in the cell that was calculated:
P1; a 4.646, b 6.712, c 20.459, α 83.5, β 89.1, γ 80.7
Ti 0.958 0.756 0.158
Ti 0.965 0.111 0.488
Ti 0.855 0.506 0.816
Be 0.618 0.761 0.285
Be 0.548 0.465 0.086
Be 0.658 0.127 0.619
Be 0.553 0.822 0.417
Be 0.604 0.418 0.953
Be 0.326 0.194 0.792
Se 0.041 0.620 0.999
Se 0.548 0.408 0.221
Se 0.400 0.038 0.077
Se 0.042 0.984 0.330
Se 0.540 0.771 0.554
Se 0.405 0.395 0.409
Se 0.044 0.350 0.662
Se 0.831 0.089 0.877
Se 0.287 0.789 0.741
O 0.216 0.612 0.072
O 0.504 0.236 0.107
O 0.724 0.876 0.079
O 0.272 0.820 0.293
O 0.225 0.947 0.144
O 0.757 0.484 0.020
O 0.672 0.518 0.282
O 0.202 0.523 0.209
O 0.759 0.861 0.220
O 0.695 0.529 0.151
O 0.222 0.971 0.403
O 0.509 0.594 0.439
O 0.731 0.235 0.410
O 0.374 0.293 0.632
O 0.241 0.298 0.476
O 0.771 0.833 0.351
O 0.623 0.894 0.616
O 0.190 0.870 0.541
O 0.787 0.217 0.551
O 0.684 0.893 0.483
O 0.135 0.371 0.744
O 0.416 0.975 0.771
O 0.601 0.618 0.746
O 0.261 0.439 0.966
O 0.107 0.705 0.810
O 0.907 0.132 0.675
O 0.710 0.175 0.947
O 0.116 0.220 0.859
O 0.702 0.558 0.890
O 0.626 0.253 0.817
Ti has 5 or 6 O at 1.68–2.20 Å, not counting any longer bonds; Be has 4 O at 1.56–1.70 Å; Se has 3 O at 1.65–1.77 Å.
Volume 13.03 Å³/atom. Energy +11.5 meV/atom.
By those neighbours, no two Ti share an anion; the Be polyhedra share corners with one another and form isolated groups; no two Se share an anion. All the bonds between cations and anions together form a three-dimensional network.

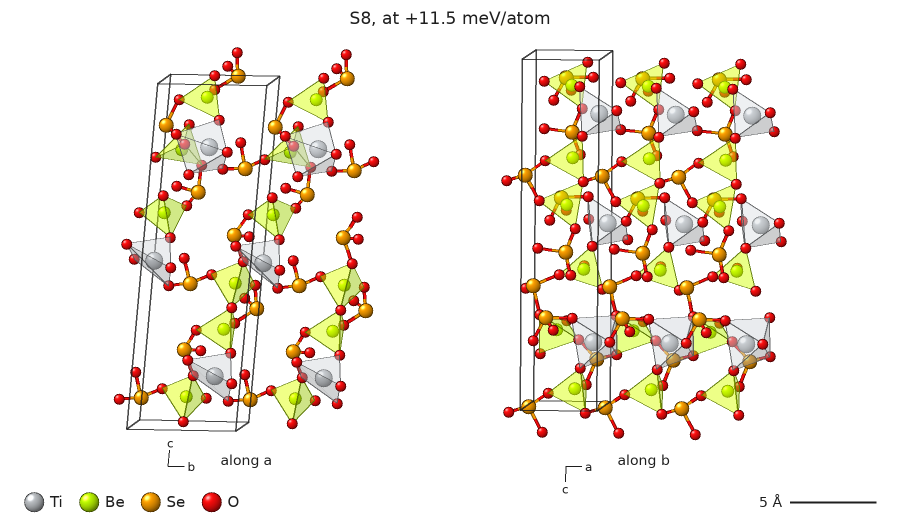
S8, at +11.5 meV/atom, seen along a (left) and along b (right), with its conventional cell outlined. Polyhedra are drawn round Ti and Be.

S9, with 32 atoms in the cell that was calculated:
P1; a 6.652, b 7.472, c 9.568, α 107.3, β 101.1, γ 104.0
Ti 0.144 0.735 0.354
Ti 0.190 0.760 0.834
Be 0.044 0.970 0.146
Be 0.660 0.397 0.072
Be 0.012 0.004 0.652
Be 0.764 0.395 0.548
Se 0.613 0.046 0.152
Se 0.695 0.667 0.378
Se 0.183 0.336 0.074
Se 0.567 0.065 0.659
Se 0.754 0.624 0.869
Se 0.193 0.355 0.549
O 0.815 0.561 0.244
O 0.426 0.421 0.053
O 0.433 0.843 0.000
O 0.626 0.501 0.456
O 0.175 0.901 0.268
O 0.696 0.189 0.056
O 0.956 0.814 0.491
O 0.949 0.363 0.468
O 0.211 0.161 0.145
O 0.813 0.951 0.179
O 0.881 0.553 0.729
O 0.289 0.578 0.701
O 0.394 0.843 0.522
O 0.755 0.446 0.938
O 0.171 0.947 0.774
O 0.601 0.198 0.546
O 0.000 0.796 0.978
O 0.215 0.519 0.244
O 0.152 0.207 0.648
O 0.788 0.995 0.692
Ti has 5 O at 1.67–2.12 Å, not counting any longer bonds; Be has 4 O at 1.59–1.68 Å; Se has 3 O at 1.65–1.75 Å.
Volume 13.20 Å³/atom. Energy +11.8 meV/atom.
By those neighbours, no two Ti share an anion; no two Be share an anion; no two Se share an anion. All the bonds between cations and anions together form a three-dimensional network.

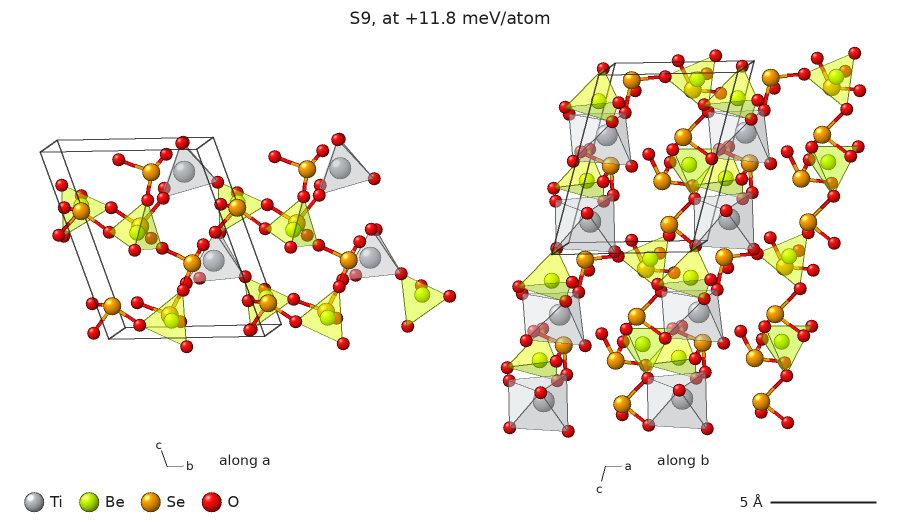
S9, at +11.8 meV/atom, seen along a (left) and along b (right), with its conventional cell outlined. Polyhedra are drawn round Ti and Be.

S10, with 48 atoms in the cell that was calculated:
P1; a 4.607, b 6.713, c 20.383, α 83.6, β 88.6, γ 80.6
Ti 0.950 0.765 0.160
Ti 0.936 0.118 0.494
Ti 0.931 0.475 0.825
Be 0.606 0.767 0.288
Be 0.543 0.474 0.087
Be 0.593 0.116 0.621
Be 0.532 0.830 0.419
Be 0.611 0.420 0.954
Be 0.512 0.182 0.754
Se 0.037 0.633 0.001
Se 0.539 0.415 0.224
Se 0.391 0.048 0.078
Se 0.025 0.993 0.333
Se 0.527 0.767 0.556
Se 0.374 0.402 0.412
Se 0.011 0.341 0.666
Se 0.841 0.085 0.881
Se 0.367 0.758 0.745
O 0.213 0.624 0.075
O 0.495 0.246 0.109
O 0.716 0.885 0.082
O 0.258 0.828 0.297
O 0.215 0.958 0.147
O 0.760 0.488 0.022
O 0.659 0.524 0.286
O 0.192 0.531 0.212
O 0.747 0.869 0.223
O 0.689 0.537 0.153
O 0.203 0.984 0.407
O 0.475 0.604 0.441
O 0.700 0.240 0.416
O 0.245 0.171 0.631
O 0.200 0.314 0.481
O 0.756 0.839 0.354
O 0.649 0.873 0.618
O 0.180 0.884 0.545
O 0.733 0.220 0.556
O 0.678 0.890 0.485
O 0.191 0.338 0.739
O 0.473 0.954 0.776
O 0.691 0.595 0.748
O 0.264 0.458 0.966
O 0.195 0.668 0.815
O 0.741 0.189 0.688
O 0.684 0.176 0.949
O 0.131 0.211 0.871
O 0.734 0.554 0.892
O 0.664 0.251 0.816
Ti has 5 O at 1.70–2.12 Å, not counting any longer bonds; Be has 4 O at 1.58–1.70 Å; Se has 3 O at 1.64–1.76 Å.
Volume 12.88 Å³/atom. Energy +12.2 meV/atom.
By those neighbours, no two Ti share an anion; the Be polyhedra share corners with one another and form isolated groups; no two Se share an anion. All the bonds between cations and anions together form a three-dimensional network.

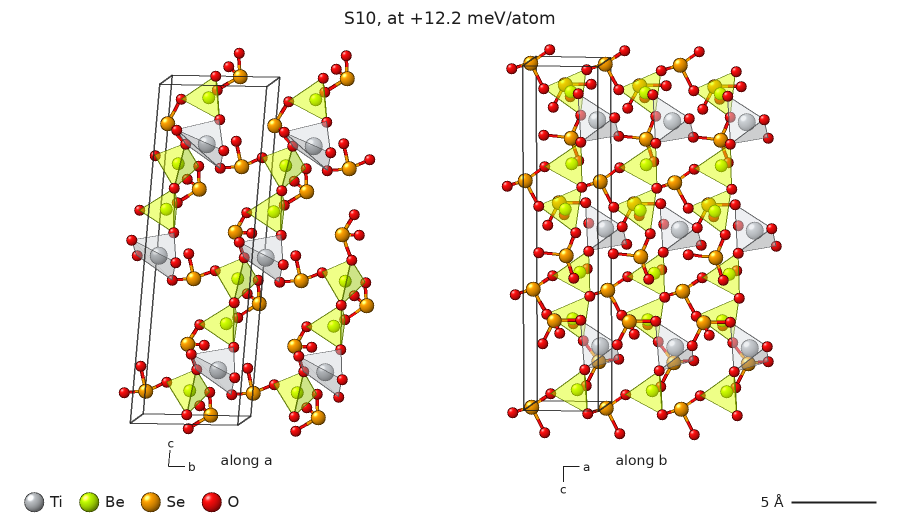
S10, at +12.2 meV/atom, seen along a (left) and along b (right), with its conventional cell outlined. Polyhedra are drawn round Ti and Be.

S11, with 16 atoms in the cell that was calculated:
P1; a 4.632, b 7.016, c 7.675, α 113.7, β 91.9, γ 96.3
Ti 0.924 0.657 0.602
Be 0.072 0.358 0.200
Be 0.468 0.413 0.720
Se 0.020 0.594 0.968
Se 0.542 0.187 0.309
Se 0.516 0.017 0.794
O 0.689 0.616 0.881
O 0.435 0.180 0.698
O 0.174 0.896 0.789
O 0.963 0.377 0.005
O 0.637 0.831 0.598
O 0.147 0.496 0.740
O 0.396 0.295 0.175
O 0.875 0.170 0.235
O 0.059 0.577 0.387
O 0.605 0.410 0.526
Ti has 5 O at 1.68–2.14 Å, not counting any longer bonds; Be has 4 O at 1.56–1.67 Å; Se has 3 O at 1.65–1.75 Å.
Volume 14.14 Å³/atom. Energy +12.3 meV/atom.
By those neighbours, no two Ti share an anion; no two Be share an anion; no two Se share an anion. All the bonds between cations and anions together form a three-dimensional network.

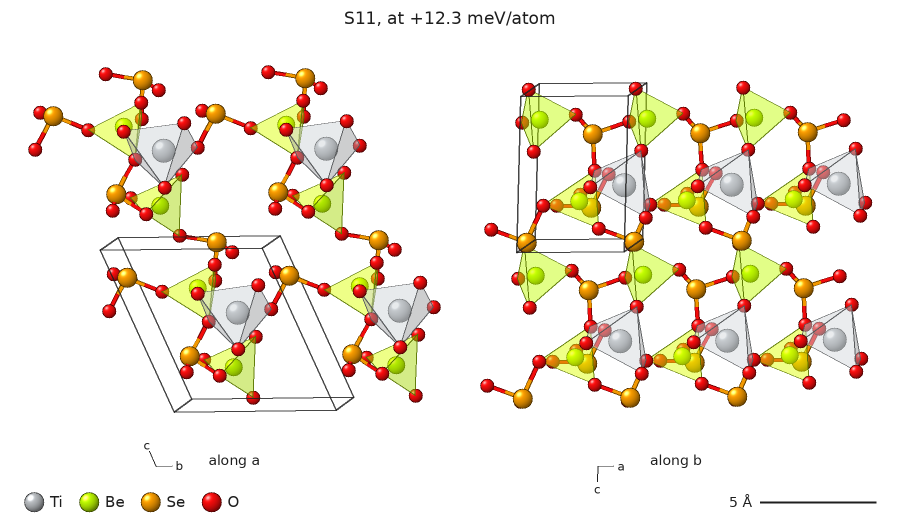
S11, at +12.3 meV/atom, seen along a (left) and along b (right), with its conventional cell outlined. Polyhedra are drawn round Ti and Be.

S12, with 16 atoms in the cell that was calculated:
P1; a 4.640, b 6.650, c 7.320, α 102.6, β 108.3, γ 97.4
Ti 0.484 0.791 0.062
Be 0.898 0.399 0.710
Be 0.099 0.628 0.302
Se 0.536 0.347 0.974
Se 0.897 0.826 0.661
Se 0.108 0.187 0.372
O 0.819 0.023 0.158
O 0.162 0.394 0.283
O 0.777 0.593 0.106
O 0.262 0.488 0.870
O 0.882 0.240 0.508
O 0.084 0.769 0.502
O 0.355 0.777 0.251
O 0.679 0.261 0.800
O 0.741 0.596 0.683
O 0.220 0.910 0.878
Ti has 5 O at 1.68–2.11 Å, not counting any longer bonds; Be has 4 O at 1.58–1.67 Å; Se has 3 O at 1.65–1.75 Å.
Volume 12.78 Å³/atom. Energy +12.3 meV/atom.
By those neighbours, no two Ti share an anion; no two Be share an anion; no two Se share an anion. All the bonds between cations and anions together form a three-dimensional network.

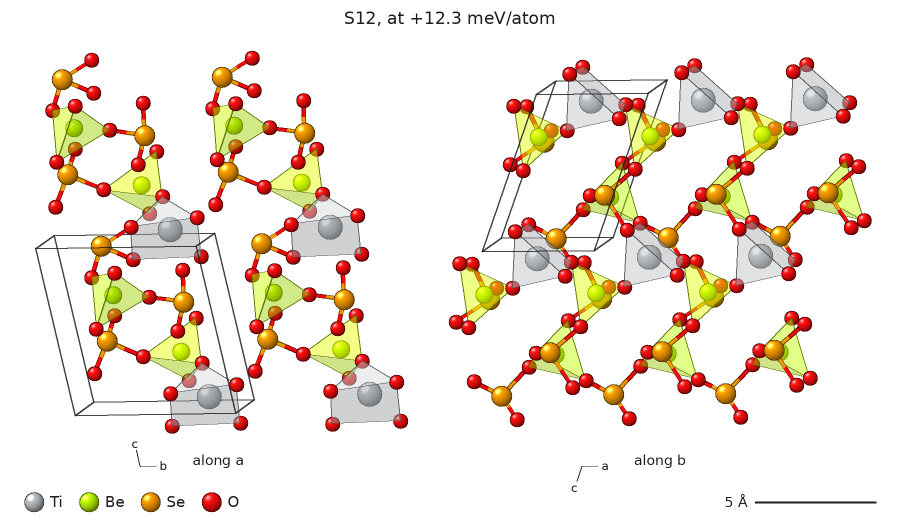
S12, at +12.3 meV/atom, seen along a (left) and along b (right), with its conventional cell outlined. Polyhedra are drawn round Ti and Be.

S13, with 32 atoms in the cell that was calculated:
P1; a 4.729, b 6.829, c 13.495, α 80.8, β 85.6, γ 77.5
Ti 0.883 0.194 0.174
Ti 0.316 0.215 0.612
Be 0.812 0.476 0.493
Be 0.392 0.927 0.294
Be 0.328 0.951 0.003
Be 0.915 0.525 0.787
Se 0.782 0.926 0.461
Se 0.421 0.478 0.327
Se 0.836 0.789 0.134
Se 0.239 0.393 0.967
Se 0.398 0.600 0.662
Se 0.996 0.959 0.823
O 0.649 0.969 0.207
O 0.572 0.387 0.219
O 0.027 0.386 0.077
O 0.122 0.116 0.265
O 0.605 0.784 0.050
O 0.477 0.923 0.407
O 0.032 0.974 0.082
O 0.298 0.721 0.277
O 0.728 0.484 0.379
O 0.442 0.159 0.985
O 0.148 0.449 0.694
O 0.207 0.045 0.724
O 0.627 0.017 0.569
O 0.598 0.508 0.761
O 0.077 0.282 0.520
O 0.993 0.372 0.888
O 0.556 0.431 0.579
O 0.972 0.749 0.779
O 0.250 0.864 0.907
O 0.902 0.683 0.512
Ti has 5 O at 1.68–2.08 Å, not counting any longer bonds; Be has 4 O at 1.59–1.69 Å; Se has 3 O at 1.64–1.76 Å.
Volume 13.11 Å³/atom. Energy +12.3 meV/atom.
By those neighbours, no two Ti share an anion; no two Be share an anion; no two Se share an anion. All the bonds between cations and anions together form a three-dimensional network.

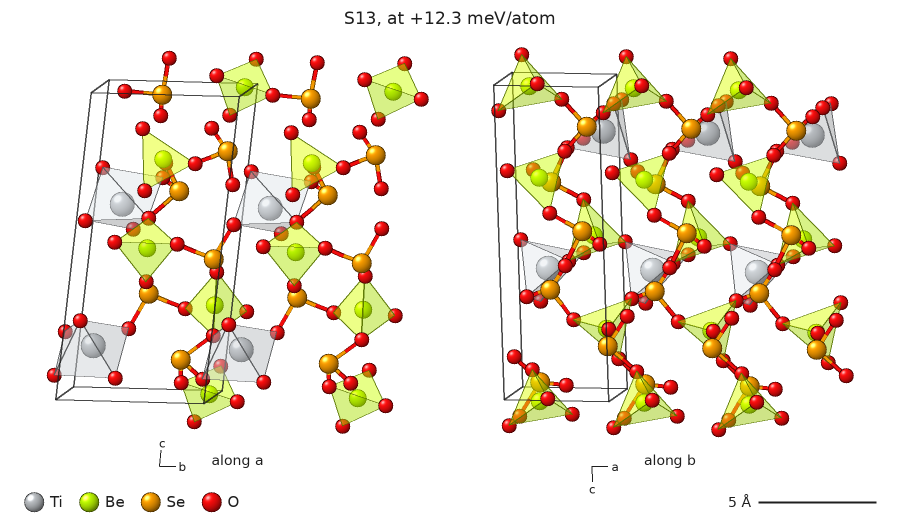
S13, at +12.3 meV/atom, seen along a (left) and along b (right), with its conventional cell outlined. Polyhedra are drawn round Ti and Be.

S14, with 16 atoms in the cell that was calculated:
P1; a 4.553, b 6.462, c 8.297, α 74.2, β 80.0, γ 75.7
Ti 0.154 0.192 0.239
Be 0.653 0.982 0.477
Be 0.859 0.547 0.670
Se 0.293 0.545 0.892
Se 0.056 0.099 0.666
Se 0.145 0.663 0.342
O 0.200 0.297 0.000
O 0.413 0.957 0.642
O 0.118 0.353 0.613
O 0.104 0.913 0.204
O 0.819 0.724 0.480
O 0.986 0.660 0.786
O 0.564 0.452 0.749
O 0.018 0.512 0.242
O 0.502 0.128 0.307
O 0.928 0.105 0.475
Ti has 5 O at 1.69–2.05 Å, not counting any longer bonds; Be has 4 O at 1.58–1.69 Å; Se has 3 O at 1.66–1.77 Å.
Volume 14.13 Å³/atom. Energy +12.9 meV/atom.
By those neighbours, no two Ti share an anion; the Be polyhedra share corners with one another and form isolated groups; no two Se share an anion. All the bonds between cations and anions together form a three-dimensional network.

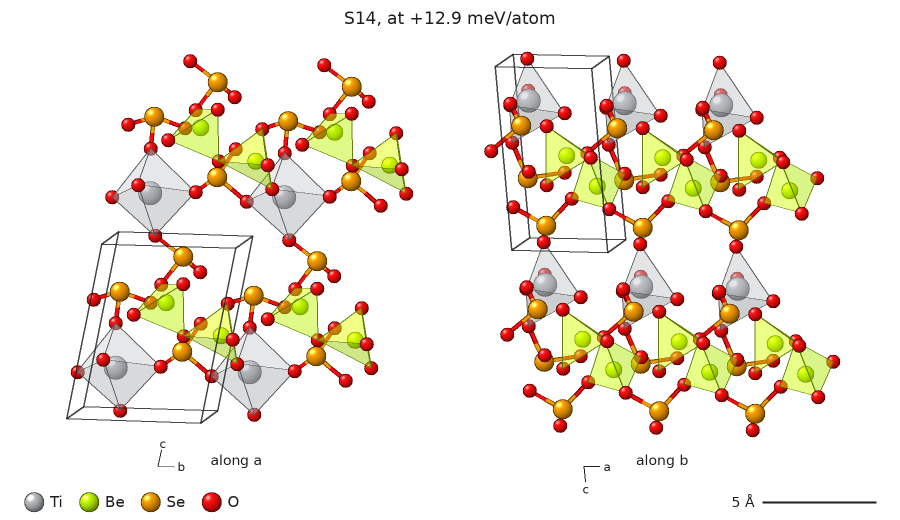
S14, at +12.9 meV/atom, seen along a (left) and along b (right), with its conventional cell outlined. Polyhedra are drawn round Ti and Be.

S15, with 64 atoms in the cell that was calculated:
P1; a 7.403, b 9.519, c 13.543, α 100.6, β 104.5, γ 107.9
Ti 0.740 0.354 0.077
Ti 0.751 0.830 0.091
Ti 0.744 0.343 0.569
Ti 0.776 0.847 0.596
Be 0.965 0.143 0.023
Be 0.395 0.073 0.332
Be 0.993 0.649 0.002
Be 0.402 0.560 0.385
Be 0.991 0.161 0.509
Be 0.389 0.065 0.836
Be 0.009 0.658 0.511
Be 0.383 0.537 0.885
Se 0.041 0.151 0.297
Se 0.670 0.388 0.354
Se 0.340 0.068 0.097
Se 0.064 0.669 0.287
Se 0.637 0.882 0.382
Se 0.346 0.549 0.096
Se 0.061 0.152 0.819
Se 0.655 0.365 0.853
Se 0.336 0.068 0.595
Se 0.046 0.642 0.783
Se 0.629 0.858 0.874
Se 0.365 0.556 0.597
O 0.557 0.248 0.410
O 0.421 0.048 0.217
O 0.835 0.002 0.206
O 0.500 0.463 0.316
O 0.913 0.273 0.091
O 0.178 0.049 0.340
O 0.809 0.499 0.484
O 0.357 0.478 0.474
O 0.157 0.133 0.103
O 0.930 0.173 0.389
O 0.571 0.740 0.445
O 0.577 0.698 0.146
O 0.847 0.524 0.200
O 0.454 0.945 0.384
O 0.942 0.774 0.080
O 0.215 0.568 0.300
O 0.773 0.979 0.999
O 0.526 0.242 0.116
O 0.208 0.654 0.066
O 0.996 0.688 0.396
O 0.561 0.233 0.918
O 0.381 0.107 0.727
O 0.859 0.013 0.717
O 0.486 0.443 0.818
O 0.944 0.293 0.579
O 0.185 0.042 0.863
O 0.807 0.486 0.981
O 0.361 0.461 0.980
O 0.214 0.183 0.568
O 0.942 0.171 0.907
O 0.543 0.721 0.938
O 0.589 0.712 0.643
O 0.822 0.503 0.694
O 0.436 0.912 0.847
O 0.965 0.787 0.589
O 0.174 0.528 0.808
O 0.820 0.993 0.502
O 0.569 0.182 0.602
O 0.211 0.653 0.583
O 0.966 0.678 0.887
Ti has 5 O at 1.67–2.11 Å, not counting any longer bonds; Be has 4 O at 1.57–1.68 Å; Se has 3 O at 1.65–1.76 Å.
Volume 13.18 Å³/atom. Energy +13.0 meV/atom.
By those neighbours, no two Ti share an anion; no two Be share an anion; no two Se share an anion. All the bonds between cations and anions together form a three-dimensional network.

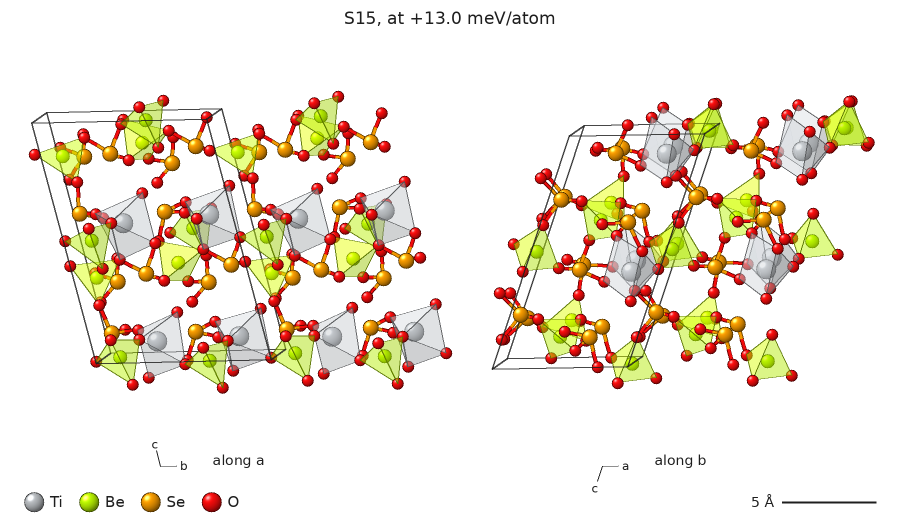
S15, at +13.0 meV/atom, seen along a (left) and along b (right), with its conventional cell outlined. Polyhedra are drawn round Ti and Be.

S16, with 16 atoms in the cell that was calculated:
P1; a 4.656, b 6.739, c 6.813, α 101.0, β 102.8, γ 95.2
Ti 0.528 0.566 0.015
Be 0.107 0.632 0.355
Be 0.981 0.287 0.588
Se 0.406 0.041 0.390
Se 0.957 0.730 0.726
Se 0.041 0.253 0.033
O 0.697 0.302 0.027
O 0.154 0.332 0.833
O 0.664 0.178 0.592
O 0.342 0.827 0.480
O 0.254 0.470 0.202
O 0.678 0.596 0.786
O 0.102 0.155 0.411
O 0.015 0.531 0.542
O 0.806 0.697 0.217
O 0.239 0.754 0.937
Ti has 6 O at 1.70–2.20 Å; Be has 4 O at 1.59–1.73 Å; Se has 3 O at 1.66–1.74 Å.
Volume 12.66 Å³/atom. Energy +13.3 meV/atom.
By those neighbours, no two Ti share an anion; the Be polyhedra share corners with one another and form isolated groups; no two Se share an anion. All the bonds between cations and anions together form a three-dimensional network.

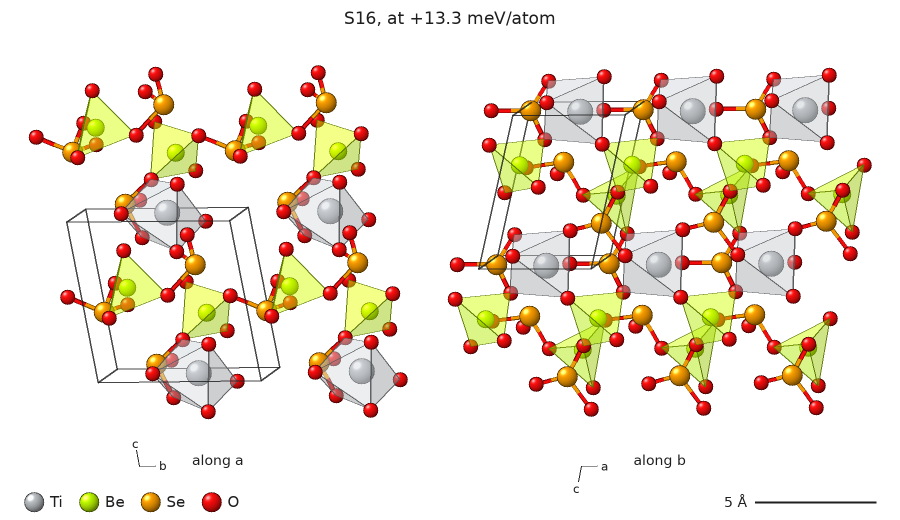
S16, at +13.3 meV/atom, seen along a (left) and along b (right), with its conventional cell outlined. Polyhedra are drawn round Ti and Be.

S17, with 16 atoms in the cell that was calculated:
P1; a 4.808, b 6.443, c 7.077, α 100.7, β 99.9, γ 99.7
Ti 0.309 0.923 0.196
Be 0.774 0.306 0.560
Be 0.739 0.691 0.406
Se 0.239 0.033 0.606
Se 0.850 0.318 0.153
Se 0.688 0.687 0.831
O 0.036 0.784 0.961
O 0.706 0.786 0.628
O 0.039 0.857 0.391
O 0.496 0.107 0.473
O 0.698 0.429 0.755
O 0.583 0.091 0.085
O 0.491 0.721 0.236
O 0.073 0.235 0.634
O 0.795 0.441 0.386
O 0.134 0.217 0.209
Ti has 6 O at 1.73–2.19 Å; Be has 4 O at 1.59–1.68 Å; Se has 3 O at 1.63–1.77 Å.
Volume 12.97 Å³/atom. Energy +13.8 meV/atom.
By those neighbours, no two Ti share an anion; the Be polyhedra share corners with one another and form isolated groups; no two Se share an anion. All the bonds between cations and anions together form a three-dimensional network.

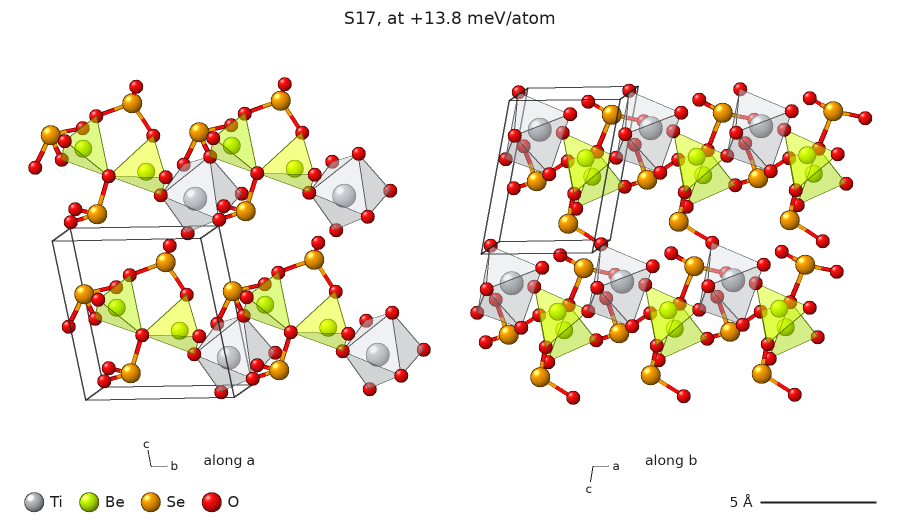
S17, at +13.8 meV/atom, seen along a (left) and along b (right), with its conventional cell outlined. Polyhedra are drawn round Ti and Be.

S18, with 16 atoms in the cell that was calculated:
P1; a 5.294, b 6.741, c 7.049, α 109.0, β 101.8, γ 112.1
Ti 0.644 0.119 0.576
Be 0.144 0.699 0.314
Be 0.414 0.867 0.058
Se 0.510 0.445 0.990
Se 0.963 0.790 0.678
Se 0.019 0.218 0.282
O 0.702 0.086 0.074
O 0.204 0.474 0.271
O 0.828 0.660 0.195
O 0.372 0.607 0.920
O 0.899 0.318 0.491
O 0.242 0.858 0.581
O 0.411 0.903 0.297
O 0.895 0.026 0.693
O 0.621 0.366 0.771
O 0.140 0.895 0.939
Ti has 5 O at 1.82–2.21 Å, not counting any longer bonds; Be has 4 O at 1.59–1.69 Å; Se has 3 O at 1.65–1.76 Å.
Volume 12.78 Å³/atom. Energy +13.9 meV/atom.
By those neighbours, no two Ti share an anion; the Be polyhedra share corners with one another and form isolated groups; no two Se share an anion. All the bonds between cations and anions together form a three-dimensional network.

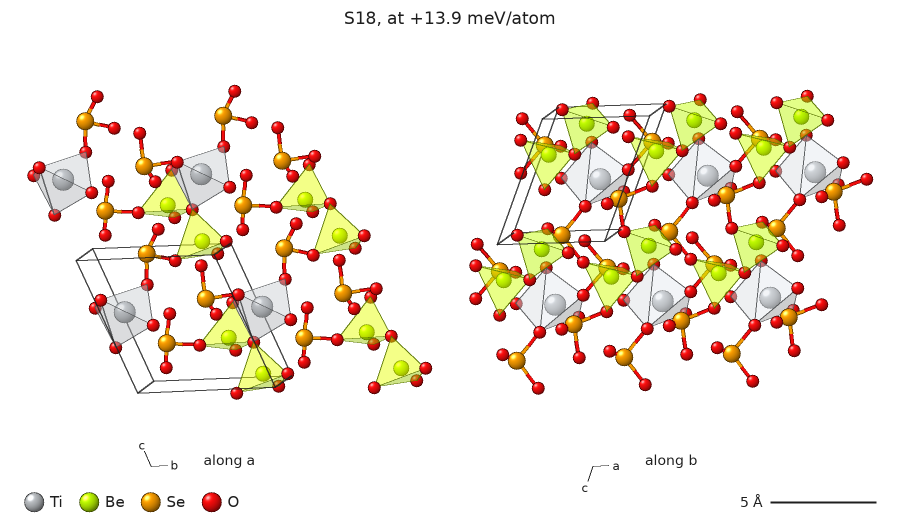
S18, at +13.9 meV/atom, seen along a (left) and along b (right), with its conventional cell outlined. Polyhedra are drawn round Ti and Be.

S19, with 64 atoms in the cell that was calculated:
P1; a 8.535, b 9.146, c 12.320, α 104.4, β 91.3, γ 117.1
Ti 0.968 0.260 0.789
Ti 0.461 0.774 0.804
Ti 0.987 0.779 0.290
Ti 0.469 0.277 0.293
Be 0.879 0.362 0.190
Be 0.606 0.283 0.832
Be 0.377 0.360 0.705
Be 0.100 0.725 0.735
Be 0.871 0.850 0.689
Be 0.620 0.694 0.369
Be 0.380 0.865 0.192
Be 0.108 0.240 0.232
Se 0.260 0.611 0.328
Se 0.305 0.567 0.991
Se 0.658 0.488 0.099
Se 0.762 0.623 0.832
Se 0.815 0.057 0.985
Se 0.163 0.454 0.590
Se 0.244 0.098 0.829
Se 0.330 0.080 0.490
Se 0.642 0.966 0.600
Se 0.751 0.108 0.316
Se 0.822 0.560 0.475
Se 0.161 0.965 0.085
O 0.001 0.834 0.144
O 0.633 0.371 0.967
O 0.910 0.595 0.758
O 0.096 0.421 0.233
O 0.856 0.525 0.172
O 0.119 0.482 0.895
O 0.772 0.261 0.798
O 0.294 0.740 0.066
O 0.221 0.245 0.776
O 0.966 0.132 0.896
O 0.513 0.336 0.152
O 0.134 0.139 0.110
O 0.440 0.614 0.277
O 0.580 0.423 0.770
O 0.338 0.520 0.699
O 0.630 0.520 0.391
O 0.270 0.787 0.824
O 0.835 0.238 0.067
O 0.724 0.754 0.771
O 0.473 0.656 0.916
O 0.001 0.314 0.640
O 0.613 0.841 0.470
O 0.925 0.110 0.258
O 0.082 0.906 0.737
O 0.842 0.008 0.674
O 0.139 0.999 0.400
O 0.790 0.774 0.310
O 0.333 0.255 0.574
O 0.242 0.762 0.277
O 0.981 0.645 0.396
O 0.497 0.822 0.658
O 0.123 0.622 0.614
O 0.424 0.110 0.775
O 0.587 0.938 0.220
O 0.340 0.028 0.189
O 0.622 0.993 0.901
O 0.283 0.293 0.317
O 0.840 0.734 0.565
O 0.743 0.278 0.279
O 0.490 0.173 0.411
Ti has 5 or 6 O at 1.69–2.26 Å (uncounted ones from 2.34); Be has 4 O at 1.57–1.74 Å; Se has 3 O at 1.64–1.76 Å.
Volume 12.80 Å³/atom. Energy +14.0 meV/atom.
By those neighbours, no two Ti share an anion; the Be polyhedra share corners with one another and form isolated groups; no two Se share an anion. All the bonds between cations and anions together form a three-dimensional network.

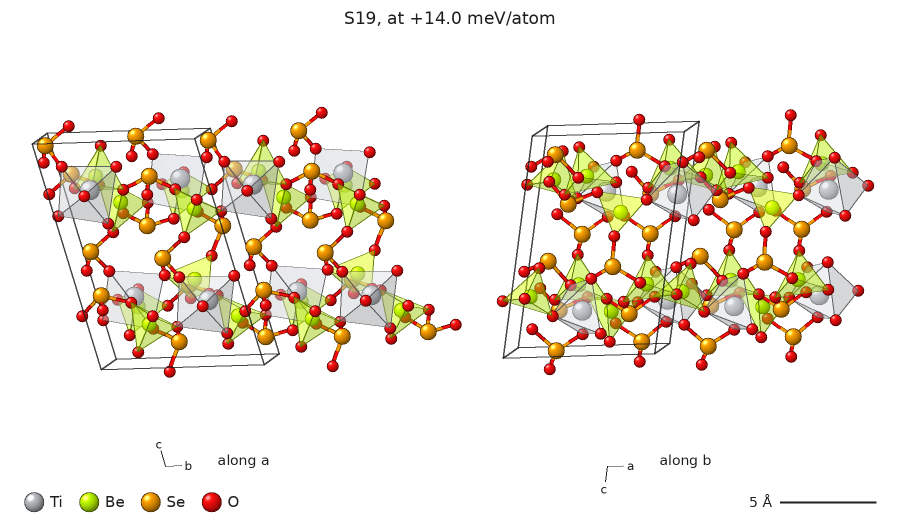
S19, at +14.0 meV/atom, seen along a (left) and along b (right), with its conventional cell outlined. Polyhedra are drawn round Ti and Be.

S20, with 32 atoms in the cell that was calculated:
P-1; a 4.837, b 6.992, c 13.063, α 84.0, β 83.9, γ 76.8
Ti 2i 0.818 0.961 0.781
Be 2i 0.704 0.282 0.098
Be 2i 0.199 0.639 0.599
Se 2i 0.654 0.719 0.076
Se 2i 0.701 0.589 0.728
Se 2i 0.146 0.202 0.570
O 2i 0.549 0.767 0.814
O 2i 0.511 0.172 0.815
O 2i 0.034 0.099 0.686
O 2i 0.017 0.892 0.882
O 2i 0.122 0.426 0.609
O 2i 0.363 0.708 0.020
O 2i 0.943 0.736 0.688
O 2i 0.239 0.511 0.869
O 2i 0.504 0.658 0.629
O 2i 0.845 0.234 0.510
Ti has 5 O at 1.68–2.07 Å, not counting any longer bonds; Be has 4 O at 1.59–1.68 Å; Se has 3 O at 1.66–1.75 Å.
Volume 13.32 Å³/atom. Energy +14.3 meV/atom.
By those neighbours, no two Ti share an anion; no two Be share an anion; no two Se share an anion. All the bonds between cations and anions together form a three-dimensional network.

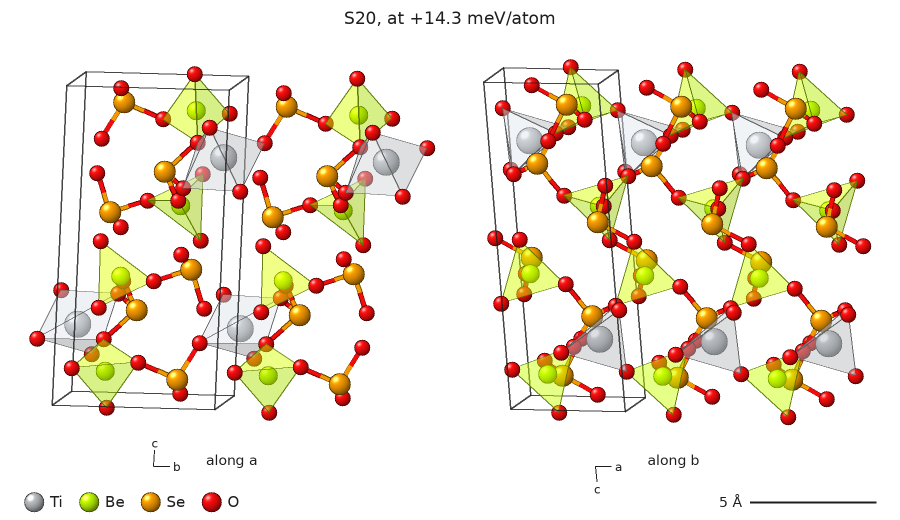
S20, at +14.3 meV/atom, seen along a (left) and along b (right), with its conventional cell outlined. Polyhedra are drawn round Ti and Be.

S21, with 32 atoms in the cell that was calculated:
P1; a 6.918, b 7.388, c 9.473, α 108.4, β 101.0, γ 105.2
Ti 0.145 0.742 0.343
Ti 0.186 0.768 0.845
Be 0.027 0.985 0.158
Be 0.668 0.389 0.065
Be 0.015 0.998 0.656
Be 0.778 0.387 0.545
Se 0.624 0.058 0.153
Se 0.716 0.657 0.376
Se 0.195 0.333 0.062
Se 0.578 0.044 0.649
Se 0.758 0.638 0.866
Se 0.194 0.357 0.559
O 0.834 0.555 0.238
O 0.456 0.400 0.101
O 0.412 0.855 0.021
O 0.642 0.483 0.448
O 0.161 0.944 0.295
O 0.700 0.173 0.036
O 0.974 0.802 0.495
O 0.962 0.360 0.468
O 0.156 0.206 0.176
O 0.787 0.927 0.163
O 0.887 0.557 0.730
O 0.289 0.590 0.712
O 0.395 0.822 0.506
O 0.719 0.444 0.921
O 0.173 0.961 0.788
O 0.623 0.179 0.539
O 0.002 0.803 0.990
O 0.198 0.563 0.178
O 0.139 0.215 0.662
O 0.781 0.961 0.677
Ti has 5 O at 1.68–2.07 Å, not counting any longer bonds; Be has 4 O at 1.58–1.68 Å; Se has 3 O at 1.65–1.75 Å.
Volume 13.23 Å³/atom. Energy +14.5 meV/atom.

S22, with 32 atoms in the cell that was calculated:
P1; a 4.607, b 7.373, c 12.509, α 99.2, β 97.4, γ 94.3
Ti 0.094 0.786 0.320
Ti 0.070 0.296 0.808
Be 0.425 0.089 0.235
Be 0.508 0.462 0.202
Be 0.409 0.610 0.742
Be 0.480 0.966 0.704
Se 0.002 0.313 0.321
Se 0.191 0.741 0.100
Se 0.651 0.729 0.500
Se 0.989 0.838 0.829
Se 0.481 0.271 0.602
Se 0.632 0.232 0.990
O 0.831 0.497 0.286
O 0.536 0.405 0.077
O 0.330 0.651 0.417
O 0.772 0.142 0.247
O 0.826 0.855 0.420
O 0.282 0.297 0.240
O 0.351 0.956 0.115
O 0.898 0.775 0.167
O 0.295 0.994 0.328
O 0.362 0.655 0.211
O 0.808 0.014 0.786
O 0.540 0.904 0.582
O 0.305 0.162 0.908
O 0.756 0.662 0.766
O 0.810 0.362 0.913
O 0.257 0.811 0.742
O 0.357 0.479 0.623
O 0.827 0.304 0.667
O 0.272 0.504 0.828
O 0.330 0.159 0.699
Ti has 5 O at 1.70–2.12 Å, not counting any longer bonds; Be has 4 O at 1.59–1.71 Å; Se has 3 O at 1.64–1.76 Å.
Volume 12.93 Å³/atom. Energy +14.7 meV/atom.

S23, with 64 atoms in the cell that was calculated:
P1; a 4.680, b 13.262, c 13.673, α 96.7, β 94.3, γ 98.7
Ti 0.056 0.910 0.175
Ti 0.598 0.878 0.614
Ti 0.528 0.400 0.169
Ti 0.093 0.394 0.610
Be 0.985 0.761 0.487
Be 0.156 0.535 0.287
Be 0.208 0.523 0.996
Be 0.643 0.742 0.792
Be 0.471 0.259 0.497
Be 0.676 0.039 0.298
Be 0.711 0.031 0.011
Be 0.329 0.234 0.790
Se 0.755 0.531 0.453
Se 0.394 0.765 0.322
Se 0.790 0.606 0.126
Se 0.555 0.808 0.986
Se 0.080 0.703 0.675
Se 0.539 0.518 0.819
Se 0.278 0.028 0.464
Se 0.871 0.268 0.329
Se 0.302 0.118 0.140
Se 0.060 0.299 0.966
Se 0.812 0.199 0.668
Se 0.007 0.013 0.823
O 0.884 0.513 0.198
O 0.274 0.811 0.217
O 0.825 0.810 0.078
O 0.848 0.944 0.265
O 0.026 0.609 0.043
O 0.057 0.528 0.395
O 0.494 0.512 0.075
O 0.361 0.640 0.274
O 0.100 0.772 0.383
O 0.480 0.927 0.011
O 0.314 0.761 0.769
O 0.736 0.972 0.729
O 0.391 0.978 0.568
O 0.810 0.776 0.695
O 0.803 0.854 0.521
O 0.764 0.818 0.891
O 0.240 0.769 0.583
O 0.723 0.628 0.793
O 0.327 0.565 0.900
O 0.765 0.656 0.494
O 0.400 0.025 0.211
O 0.732 0.303 0.219
O 0.273 0.305 0.076
O 0.333 0.441 0.260
O 0.537 0.120 0.056
O 0.583 0.031 0.407
O 0.008 0.024 0.087
O 0.891 0.145 0.289
O 0.567 0.261 0.386
O 0.981 0.418 0.980
O 0.144 0.277 0.697
O 0.296 0.490 0.714
O 0.878 0.490 0.560
O 0.660 0.242 0.766
O 0.289 0.354 0.519
O 0.326 0.308 0.890
O 0.736 0.286 0.586
O 0.144 0.120 0.777
O 0.814 0.063 0.909
O 0.289 0.151 0.516
Ti has 5 O at 1.68–2.15 Å, not counting any longer bonds; Be has 4 O at 1.57–1.69 Å; Se has 3 O at 1.64–1.76 Å.
Volume 12.96 Å³/atom. Energy +15.2 meV/atom.

S24, with 16 atoms in the cell that was calculated:
P1; a 4.705, b 6.513, c 7.109, α 67.5, β 83.5, γ 78.9
Ti 0.154 0.767 0.152
Be 0.837 0.187 0.797
Be 0.367 0.942 0.758
Se 0.314 0.430 0.608
Se 0.549 0.031 0.330
Se 0.838 0.568 0.911
O 0.851 0.831 0.317
O 0.005 0.344 0.599
O 0.516 0.725 0.947
O 0.053 0.955 0.887
O 0.347 0.005 0.166
O 0.536 0.165 0.703
O 0.005 0.517 0.126
O 0.397 0.881 0.556
O 0.741 0.318 0.958
O 0.408 0.528 0.358
Ti has 6 O at 1.83–2.16 Å; Be has 4 O at 1.59–1.69 Å; Se has 3 O at 1.67–1.76 Å.
Volume 12.33 Å³/atom. Energy +15.8 meV/atom.

S25, with 32 atoms in the cell that was calculated:
P1; a 4.795, b 6.622, c 13.651, α 81.2, β 85.5, γ 80.3
Ti 0.822 0.671 0.117
Ti 0.284 0.237 0.612
Be 0.782 0.495 0.493
Be 0.404 0.915 0.290
Be 0.325 0.933 0.997
Be 0.924 0.532 0.798
Se 0.755 0.971 0.458
Se 0.911 0.078 0.160
Se 0.430 0.461 0.314
Se 0.296 0.405 0.964
Se 0.447 0.600 0.680
Se 0.953 0.985 0.825
O 0.697 0.892 0.212
O 0.656 0.473 0.208
O 0.111 0.470 0.072
O 0.138 0.087 0.242
O 0.599 0.759 0.025
O 0.477 0.994 0.388
O 0.085 0.889 0.091
O 0.273 0.706 0.305
O 0.676 0.429 0.397
O 0.412 0.155 0.004
O 0.156 0.477 0.703
O 0.146 0.058 0.718
O 0.569 0.039 0.565
O 0.637 0.460 0.771
O 0.059 0.323 0.521
O 0.022 0.388 0.898
O 0.549 0.449 0.587
O 0.858 0.777 0.791
O 0.221 0.878 0.897
O 0.849 0.720 0.498
Ti has 5 O at 1.68–2.15 Å, not counting any longer bonds; Be has 4 O at 1.58–1.69 Å; Se has 3 O at 1.65–1.76 Å.
Volume 13.18 Å³/atom. Energy +16.0 meV/atom.

S26, with 32 atoms in the cell that was calculated:
P1; a 6.696, b 7.606, c 9.605, α 107.8, β 100.3, γ 104.3
Ti 0.583 0.660 0.398
Ti 0.195 0.761 0.813
Be 0.041 0.959 0.147
Be 0.668 0.401 0.076
Be 0.012 0.023 0.645
Be 0.766 0.390 0.562
Se 0.622 0.050 0.141
Se 0.207 0.321 0.087
Se 0.010 0.731 0.354
Se 0.590 0.065 0.673
Se 0.780 0.626 0.877
Se 0.191 0.350 0.542
O 0.749 0.595 0.236
O 0.414 0.329 0.013
O 0.453 0.898 0.965
O 0.635 0.507 0.485
O 0.128 0.872 0.273
O 0.761 0.235 0.101
O 0.882 0.868 0.466
O 0.937 0.340 0.473
O 0.215 0.160 0.174
O 0.795 0.926 0.144
O 0.902 0.546 0.737
O 0.293 0.574 0.690
O 0.486 0.845 0.520
O 0.784 0.461 0.954
O 0.142 0.905 0.719
O 0.597 0.213 0.574
O 0.027 0.803 0.976
O 0.316 0.534 0.246
O 0.180 0.210 0.646
O 0.840 0.066 0.734
Ti has 5 O at 1.68–2.07 Å, not counting any longer bonds; Be has 4 O at 1.58–1.68 Å; Se has 3 O at 1.64–1.76 Å.
Volume 13.56 Å³/atom. Energy +16.1 meV/atom.

S27, with 32 atoms in the cell that was calculated:
P1; a 4.774, b 6.855, c 13.430, α 79.9, β 84.5, γ 79.9
Ti 0.818 0.681 0.114
Ti 0.284 0.235 0.611
Be 0.790 0.488 0.492
Be 0.405 0.912 0.293
Be 0.338 0.955 0.994
Be 0.937 0.518 0.802
Se 0.752 0.960 0.462
Se 0.910 0.072 0.158
Se 0.427 0.468 0.317
Se 0.288 0.402 0.967
Se 0.438 0.588 0.676
Se 0.972 0.967 0.824
O 0.698 0.888 0.211
O 0.637 0.492 0.205
O 0.112 0.485 0.074
O 0.136 0.074 0.243
O 0.606 0.776 0.018
O 0.482 0.004 0.386
O 0.083 0.896 0.084
O 0.279 0.707 0.319
O 0.690 0.422 0.396
O 0.406 0.164 0.019
O 0.170 0.444 0.708
O 0.059 0.078 0.704
O 0.563 0.030 0.570
O 0.627 0.498 0.776
O 0.093 0.342 0.511
O 0.004 0.374 0.908
O 0.579 0.420 0.594
O 0.026 0.732 0.798
O 0.274 0.958 0.879
O 0.808 0.713 0.504
Ti has 5 O at 1.68–2.08 Å, not counting any longer bonds; Be has 4 O at 1.58–1.69 Å; Se has 3 O at 1.64–1.77 Å.
Volume 13.28 Å³/atom. Energy +16.2 meV/atom.

S28, with 16 atoms in the cell that was calculated:
P1; a 4.714, b 7.279, c 7.751, α 64.9, β 86.1, γ 77.0
Ti 0.090 0.896 0.301
Be 0.940 0.591 0.698
Be 0.425 0.629 0.167
Se 0.516 0.432 0.583
Se 0.469 0.253 0.105
Se 0.885 0.824 0.926
O 0.543 0.813 0.996
O 0.067 0.728 0.146
O 0.448 0.656 0.367
O 0.181 0.412 0.661
O 0.008 0.608 0.892
O 0.806 0.104 0.111
O 0.546 0.395 0.210
O 0.935 0.815 0.514
O 0.628 0.530 0.719
O 0.321 0.080 0.295
Ti has 5 O at 1.67–2.07 Å, not counting any longer bonds; Be has 4 O at 1.57–1.67 Å; Se has 3 O at 1.67–1.76 Å.
Volume 14.66 Å³/atom. Energy +16.3 meV/atom.

S29, with 16 atoms in the cell that was calculated:
P1; a 5.392, b 6.634, c 6.642, α 113.8, β 105.4, γ 101.9
Ti 0.214 0.764 0.093
Be 0.670 0.187 0.751
Be 0.839 0.060 0.367
Se 0.909 0.438 0.279
Se 0.181 0.093 0.820
Se 0.627 0.666 0.853
O 0.378 0.551 0.925
O 0.339 0.056 0.628
O 0.774 0.459 0.792
O 0.865 0.053 0.620
O 0.042 0.310 0.429
O 0.194 0.584 0.260
O 0.508 0.004 0.258
O 0.758 0.195 0.004
O 0.884 0.844 0.146
O 0.099 0.825 0.809
Ti has 5 O at 1.70–2.05 Å, not counting any longer bonds; Be has 4 O at 1.59–1.70 Å; Se has 3 O at 1.67–1.77 Å.
Volume 12.24 Å³/atom. Energy +16.6 meV/atom.

S30, with 32 atoms in the cell that was calculated:
P1; a 6.692, b 8.493, c 8.519, α 102.8, β 109.7, γ 106.8
Ti 0.952 0.538 0.026
Ti 0.439 0.039 0.538
Be 0.474 0.844 0.131
Be 0.893 0.560 0.393
Be 0.949 0.357 0.623
Be 0.552 0.016 0.897
Se 0.087 0.743 0.753
Se 0.448 0.434 0.680
Se 0.433 0.637 0.360
Se 0.559 0.218 0.235
Se 0.975 0.937 0.184
Se 0.969 0.146 0.838
O 0.047 0.335 0.999
O 0.677 0.612 0.385
O 0.661 0.169 0.087
O 0.371 0.836 0.916
O 0.324 0.672 0.158
O 0.622 0.424 0.872
O 0.934 0.546 0.221
O 0.191 0.338 0.679
O 0.984 0.542 0.775
O 0.981 0.775 0.029
O 0.541 0.844 0.501
O 0.775 0.998 0.871
O 0.128 0.671 0.573
O 0.821 0.355 0.416
O 0.796 0.189 0.659
O 0.125 0.913 0.376
O 0.402 0.046 0.727
O 0.716 0.838 0.171
O 0.485 0.026 0.273
O 0.437 0.267 0.519
Ti has 5 or 6 O at 1.69–2.23 Å, not counting any longer bonds; Be has 4 O at 1.56–1.74 Å; Se has 3 O at 1.65–1.76 Å.
Volume 12.74 Å³/atom. Energy +16.7 meV/atom.

S31, with 32 atoms in the cell that was calculated:
P1; a 4.639, b 6.809, c 13.645, α 87.5, β 86.3, γ 85.5
Ti 0.856 0.050 0.562
Ti 0.807 0.006 0.069
Be 0.175 0.681 0.688
Be 0.123 0.713 0.906
Be 0.209 0.321 0.188
Be 0.138 0.358 0.395
Se 0.298 0.230 0.707
Se 0.653 0.617 0.798
Se 0.821 0.645 0.517
Se 0.305 0.764 0.200
Se 0.681 0.176 0.311
Se 0.837 0.421 0.034
O 0.657 0.239 0.991
O 0.037 0.084 0.684
O 0.519 0.204 0.603
O 0.988 0.870 0.982
O 0.467 0.729 0.890
O 0.130 0.449 0.677
O 0.050 0.773 0.586
O 0.045 0.485 0.935
O 0.500 0.736 0.699
O 0.971 0.735 0.793
O 0.667 0.870 0.481
O 0.226 0.550 0.157
O 0.487 0.849 0.097
O 0.044 0.585 0.421
O 0.482 0.354 0.371
O 0.985 0.901 0.192
O 0.060 0.242 0.095
O 0.022 0.197 0.476
O 0.529 0.199 0.200
O 0.995 0.301 0.290
Ti has 5 O at 1.69–2.11 Å, not counting any longer bonds; Be has 4 O at 1.58–1.74 Å; Se has 3 O at 1.66–1.77 Å.
Volume 13.39 Å³/atom. Energy +16.8 meV/atom.

S32, with 48 atoms in the cell that was calculated:
P1; a 7.311, b 7.647, c 13.294, α 83.3, β 89.9, γ 63.0
Ti 0.339 0.071 0.113
Ti 0.978 0.052 0.782
Ti 0.634 0.070 0.458
Be 0.494 0.697 0.797
Be 0.511 0.340 0.212
Be 0.147 0.722 0.463
Be 0.178 0.292 0.869
Be 0.839 0.885 0.094
Be 0.840 0.307 0.543
Se 0.571 0.924 0.934
Se 0.159 0.629 0.961
Se 0.810 0.296 0.042
Se 0.236 0.939 0.606
Se 0.814 0.647 0.640
Se 0.470 0.362 0.723
Se 0.901 0.017 0.287
Se 0.468 0.668 0.306
Se 0.128 0.379 0.395
O 0.695 0.146 0.754
O 0.783 0.095 0.026
O 0.341 0.120 0.959
O 0.622 0.864 0.065
O 0.487 0.490 0.815
O 0.364 0.535 0.261
O 0.393 0.242 0.156
O 0.678 0.716 0.741
O 0.488 0.763 0.910
O 0.360 0.880 0.222
O 0.349 0.164 0.432
O 0.303 0.283 0.768
O 0.007 0.136 0.631
O 0.272 0.868 0.735
O 0.140 0.515 0.483
O 0.061 0.487 0.921
O 0.010 0.219 0.841
O 0.321 0.753 0.403
O 0.151 0.783 0.576
O 0.019 0.835 0.874
O 0.052 0.182 0.101
O 0.955 0.307 0.439
O 0.652 0.175 0.311
O 0.918 0.889 0.406
O 0.682 0.371 0.147
O 0.723 0.502 0.598
O 0.670 0.235 0.517
O 0.032 0.698 0.064
O 0.856 0.875 0.216
O 0.675 0.855 0.555
Ti has 5 O at 1.68–2.11 Å, not counting any longer bonds; Be has 4 O at 1.58–1.72 Å; Se has 3 O at 1.65–1.74 Å.
Volume 13.68 Å³/atom. Energy +16.8 meV/atom.

S33, with 16 atoms in the cell that was calculated:
P1; a 4.674, b 6.768, c 7.082, α 68.3, β 89.4, γ 81.6
Ti 0.081 0.921 0.487
Be 0.451 0.503 0.836
Be 0.492 0.326 0.277
Se 0.980 0.302 0.013
Se 0.516 0.078 0.718
Se 0.615 0.765 0.242
O 0.822 0.203 0.243
O 0.522 0.522 0.339
O 0.291 0.919 0.244
O 0.755 0.535 0.911
O 0.796 0.762 0.449
O 0.274 0.405 0.066
O 0.471 0.302 0.765
O 0.866 0.056 0.664
O 0.281 0.718 0.678
O 0.357 0.150 0.474
Ti has 6 O at 1.70–2.24 Å; Be has 4 O at 1.57–1.77 Å; Se has 3 O at 1.65–1.75 Å.
Volume 12.85 Å³/atom. Energy +16.8 meV/atom.

S34, with 32 atoms in the cell that was calculated:
P1; a 4.677, b 8.398, c 10.499, α 88.5, β 85.8, γ 79.2
Ti 0.808 0.529 0.300
Ti 0.228 0.053 0.769
Be 0.222 0.507 0.516
Be 0.390 0.428 0.779
Be 0.665 0.012 0.982
Be 0.021 0.898 0.303
Se 0.933 0.714 0.738
Se 0.911 0.311 0.937
Se 0.157 0.723 0.066
Se 0.535 0.181 0.241
Se 0.509 0.795 0.470
Se 0.675 0.222 0.561
O 0.232 0.285 0.840
O 0.997 0.571 0.142
O 0.624 0.372 0.233
O 0.683 0.436 0.851
O 0.056 0.436 0.403
O 0.196 0.599 0.815
O 0.865 0.121 0.891
O 0.434 0.396 0.621
O 0.853 0.840 0.020
O 0.509 0.150 0.086
O 0.782 0.775 0.345
O 0.966 0.220 0.638
O 0.100 0.876 0.701
O 0.228 0.922 0.417
O 0.434 0.966 0.889
O 0.865 0.078 0.272
O 0.452 0.605 0.428
O 0.245 0.813 0.194
O 0.529 0.071 0.637
O 0.973 0.630 0.593
Ti has 5 or 6 O at 1.70–2.21 Å, not counting any longer bonds; Be has 4 O at 1.59–1.69 Å; Se has 3 O at 1.63–1.77 Å.
Volume 12.62 Å³/atom. Energy +17.1 meV/atom.

S35, with 16 atoms in the cell that was calculated:
P1; a 5.089, b 6.538, c 6.896, α 108.3, β 108.6, γ 98.0
Ti 0.272 0.361 0.298
Be 0.429 0.848 0.993
Be 0.831 0.640 0.216
Se 0.777 0.080 0.456
Se 0.811 0.718 0.784
Se 0.361 0.236 0.889
O 0.581 0.415 0.159
O 0.599 0.466 0.586
O 0.024 0.184 0.368
O 0.134 0.580 0.288
O 0.461 0.999 0.850
O 0.834 0.829 0.430
O 0.087 0.180 0.970
O 0.124 0.655 0.872
O 0.694 0.716 0.998
O 0.467 0.020 0.238
Ti has 5 O at 1.69–2.13 Å, not counting any longer bonds; Be has 4 O at 1.59–1.70 Å; Se has 3 O at 1.67–1.77 Å.
Volume 12.44 Å³/atom. Energy +17.2 meV/atom.

S36, with 16 atoms in the cell that was calculated:
P1; a 4.643, b 6.752, c 7.378, α 110.5, β 94.0, γ 94.0
Ti 0.803 0.893 0.864
Be 0.207 0.484 0.615
Be 0.127 0.325 0.192
Se 0.295 0.026 0.607
Se 0.669 0.542 0.381
Se 0.857 0.498 0.916
O 0.666 0.711 0.005
O 0.237 0.282 0.679
O 0.480 0.035 0.816
O 0.985 0.100 0.048
O 0.463 0.318 0.251
O 0.968 0.912 0.627
O 0.066 0.639 0.804
O 0.072 0.518 0.113
O 0.524 0.602 0.599
O 0.980 0.423 0.414
Ti has 5 O at 1.69–2.11 Å, not counting any longer bonds; Be has 4 O at 1.58–1.75 Å; Se has 3 O at 1.67–1.75 Å.
Volume 13.44 Å³/atom. Energy +17.2 meV/atom.

The lowest state's formation energy from the elements is -1.826 eV per atom. It lies at +24.8 meV/atom against the lowest mixture of the competing phases that were tried. At 0 K in this potential, TiBe2Se3O10 is unstable against decomposition into BeO, TiSe2O6 and BeSeO3. In this potential, at 100, 200, 300, 450 and 600 K TiBe2Se3O10 is unstable, and would split into BeO, BeSeO3 and TiSe2O6; at 750 and 900 K it is unstable, and would split into BeO, TiO2 and SeO2 gas.
